# Inelastic neutron scattering: MoXeO3, polymorph S112

The nominal charges in MoXeO3 are Mo +4, Xe +2 and O -2.

The phonons here are calculated in the learned interatomic potential that was used for the structure search.

A neutron that creates a phonon loses that phonon's energy, so the scattering at each momentum transfer Q maps the spectrum. For one mode of angular frequency ω and eigenvector e, the strength is |Σ b·exp(−Q·U·Q/2)·(Q·e)/√m|²·(n + 1)·ħ/(2ω). Σ runs over the primitive cell's N atoms, b is the natural element's coherent scattering length in pymatgen's table, U the atom's mean square displacement, m its mass and n the mode's occupation. The dynamical matrix is taken at Q with the atoms' positions in its phases, so e already holds the phase factor through which the atoms interfere. S(Q, E) is the sum of the strengths in an energy bin, averaged over the directions of Q, and divided by N and by the bin's width. Modes under 0.1 THz are left out.

## Polymorph S112

The phonons are the learned potential's, from a supercell of 1440 atoms. In each of 40 shells of Q, 0.25 1/Å thick, 100 vectors were drawn at random. The table gives S(Q, E) in thousandths of fm² per meV and atom, averaged over ranges of Q in 1/Å. Empty rows are skipped. Below the optical modes the scattering comes from few of the vectors, and is the least sure. Warming fills the low modes, but its thermal factor also weakens every one-phonon line, so the warm spectrum can lie under the cold one at high energies.

| Energy (meV) | 20 K, Q 0 to 2 | 20 K, Q 2 to 4 | 20 K, Q 4 to 6 | 20 K, Q 6 to 8 | 20 K, Q 8 to 10 | 300 K, Q 2 to 10 |
| --- | --- | --- | --- | --- | --- | --- |
| 0.0 to 2.6 | 26.9 | 144.2 | 315.8 | 419.7 | 571.1 | 686.6 |
| 2.6 to 5.2 | 7.5 | 59.2 | 130.4 | 203.3 | 277.1 | 211.5 |
| 5.2 to 7.8 | 1.4 | 18.2 | 42.3 | 59.7 | 104.0 | 105.0 |
| 7.8 to 10.4 | 1.6 | 18.1 | 46.8 | 87.4 | 107.9 | 99.2 |
| 10.4 to 13.1 | 2.7 | 35.5 | 84.5 | 132.4 | 161.9 | 128.3 |
| 13.1 to 15.7 | 3.7 | 34.0 | 93.2 | 148.7 | 210.5 | 127.3 |
| 15.7 to 18.3 | 3.2 | 23.2 | 65.2 | 105.6 | 155.3 | 81.0 |
| 18.3 to 20.9 | 2.9 | 22.3 | 61.8 | 105.1 | 153.4 | 71.0 |
| 20.9 to 23.5 | 0.4 | 5.8 | 16.5 | 29.6 | 34.8 | 19.8 |
| 23.5 to 26.1 | 1.1 | 13.5 | 30.1 | 60.5 | 84.7 | 34.9 |
| 26.1 to 28.7 | 1.2 | 11.0 | 32.1 | 46.6 | 69.7 | 29.2 |
| 28.7 to 31.3 | 2.2 | 16.0 | 45.2 | 78.0 | 110.9 | 44.4 |
| 31.3 to 34.0 | 0.3 | 2.1 | 6.9 | 9.2 | 13.7 | 6.2 |
| 34.0 to 36.6 | 0.4 | 5.1 | 15.4 | 24.3 | 36.5 | 14.8 |
| 36.6 to 39.2 | 0.7 | 5.0 | 14.3 | 27.8 | 33.8 | 14.5 |
| 39.2 to 41.8 | 1.0 | 8.7 | 19.6 | 43.0 | 46.6 | 20.2 |
| 41.8 to 44.4 | 1.2 | 9.5 | 25.3 | 43.2 | 63.7 | 22.0 |
| 44.4 to 47.0 | 1.4 | 10.9 | 29.2 | 45.4 | 71.6 | 21.6 |
| 47.0 to 49.6 | 2.5 | 12.8 | 30.0 | 54.1 | 78.1 | 23.7 |
| 49.6 to 52.2 | 1.5 | 7.8 | 16.3 | 27.2 | 44.1 | 13.2 |
| 52.2 to 54.9 | 1.2 | 4.4 | 11.6 | 19.3 | 32.9 | 11.1 |
| 54.9 to 57.5 | 0.8 | 3.9 | 10.2 | 16.3 | 30.6 | 8.7 |
| 57.5 to 60.1 | 0.9 | 4.5 | 11.2 | 22.8 | 34.5 | 9.5 |
| 60.1 to 62.7 | 0.1 | 1.1 | 2.5 | 5.7 | 7.8 | 2.4 |
| 62.7 to 65.3 | 0.0 | 0.2 | 0.4 | 0.1 | 0.5 | 0.2 |
| 65.3 to 67.9 | 0.0 | 0.6 | 1.7 | 2.4 | 3.2 | 1.4 |
| 67.9 to 70.5 | 0.1 | 0.7 | 1.2 | 1.8 | 2.0 | 1.0 |
| 70.5 to 73.1 | 0.0 | 0.3 | 0.9 | 0.9 | 2.9 | 0.8 |
| 73.1 to 75.7 | 0.0 | 0.2 | 1.3 | 1.3 | 1.7 | 0.8 |
| 75.7 to 78.4 | 0.0 | 0.4 | 1.1 | 2.2 | 3.1 | 1.2 |
| 78.4 to 81.0 | 0.0 | 0.4 | 0.6 | 1.6 | 2.1 | 0.8 |
| 81.0 to 83.6 | 0.2 | 0.9 | 2.7 | 4.8 | 6.0 | 2.5 |
| 83.6 to 86.2 | 0.3 | 0.9 | 2.8 | 5.3 | 7.3 | 2.7 |
| 86.2 to 88.8 | 0.2 | 1.1 | 3.5 | 7.0 | 9.9 | 3.6 |
| 88.8 to 91.4 | 0.3 | 1.6 | 5.8 | 10.9 | 17.5 | 5.9 |
| 91.4 to 94.0 | 0.2 | 1.3 | 3.3 | 4.4 | 8.3 | 2.9 |
| 94.0 to 96.6 | 0.1 | 0.7 | 2.1 | 3.9 | 3.2 | 1.6 |
| 96.6 to 99.3 | 0.1 | 0.6 | 1.5 | 3.4 | 4.6 | 1.6 |
| 99.3 to 101.9 | 0.1 | 0.4 | 0.7 | 1.5 | 2.4 | 0.8 |
| 101.9 to 104.5 | 0.2 | 0.7 | 1.9 | 3.2 | 6.3 | 1.8 |
| 104.5 to 107.1 | 0.1 | 0.7 | 1.6 | 3.1 | 4.7 | 1.6 |
| 107.1 to 109.7 | 0.1 | 0.6 | 1.2 | 2.6 | 2.8 | 1.1 |
| 109.7 to 112.3 | 0.1 | 0.6 | 1.8 | 2.6 | 4.2 | 1.4 |
| 112.3 to 114.9 | 0.2 | 1.0 | 1.7 | 2.7 | 4.7 | 1.6 |
| 114.9 to 117.5 | 0.2 | 0.9 | 2.4 | 4.9 | 6.5 | 2.2 |
| 117.5 to 120.2 | 0.3 | 2.5 | 5.6 | 10.2 | 14.0 | 4.6 |
| 120.2 to 122.8 | 0.2 | 1.9 | 3.8 | 6.8 | 9.6 | 3.1 |
| 122.8 to 125.4 | 0.6 | 3.4 | 7.2 | 15.2 | 19.6 | 4.4 |
| 125.4 to 128.0 | 0.9 | 4.2 | 9.4 | 18.5 | 27.6 | 6.0 |
| 128.0 to 130.6 | 0.0 | 0.0 | 0.0 | 0.0 | 0.1 | 0.0 |

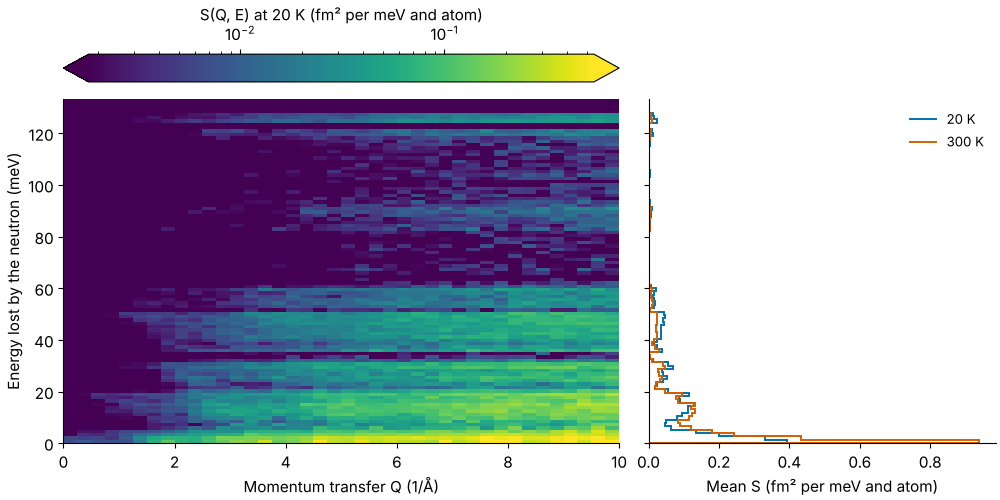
The coherent one-phonon scattering by a powder of S112 at 20 K (left, on a logarithmic scale), and its mean over Q from 2 to 10 1/Å at two temperatures (right). The speckle comes from sampling 100 vectors in each shell of Q.

These are the peaks of the mean spectrum at 20 K. A peak is a bin, 1.31 meV wide, that stands over three combined standard errors above the dip between it and any higher one. The search starts after the first bin that lies wholly above 0.1 THz, and at most the ten highest are listed. The spectrum is highest at 2.0 meV, with S = 0.3314 ±0.0094, but that bin doesn't pass this test, so the table omits it.

| Energy (meV) | THz | S (fm² per meV and atom) | Standard error of S over ten batches of directions |
| --- | --- | --- | --- |
| 15.0 | 3.63 | 0.1303 | ±0.0062 |
| 18.9 | 4.58 | 0.1146 | ±0.0032 |
| 25.5 | 6.16 | 0.0519 | ±0.0028 |
| 29.4 | 7.11 | 0.0690 | ±0.0026 |
| 35.9 | 8.68 | 0.0391 | ±0.0023 |
| 49.0 | 11.84 | 0.0455 | ±0.0011 |
| 59.4 | 14.37 | 0.0207 | ±0.0014 |
| 90.8 | 21.95 | 0.0097 | ±0.0006 |
| 119.5 | 28.90 | 0.0114 | ±0.0002 |
| 124.7 | 30.16 | 0.0227 | ±0.0009 |

## Limits

As a test, six supercells were drawn from the harmonic phonons' own distribution of displacements, with zero-point motion. This is the rms force that the harmonic constants miss in them, as a share of the whole, at the first of 100, 300 and 600 K where it passes 40%. The test's supercell is smaller than the phonons', and has harmonic constants of its own. A large share need not shift an element's mean frequency much.

| T (K) | All atoms of S112 | O | Mo | Xe |
| --- | --- | --- | --- | --- |
| 100 | 18% | 17% | 19% | 53% |
| 600 | 48% | 42% | 41% | 95% |

The bars cover the sampling alone. Incoherent scattering, absorption, scattering by several phonons and the modes' widths are left out, as is which Q and E an instrument can reach. With the force constants interpolated between the supercell's own wave vectors, S112 has imaginary modes down to 0.67i THz, which are left out of any sum that meets them. At q = (−1/10, −1/6, 2/15) in the conventional cell's reciprocal axes, interpolation gives 0.67i THz, and a supercell that holds that wave vector gives 0.22 THz. So that mode is an artefact of the interpolation. False softness tends to overstate the atoms' thermal motion, and makes other values that hang on the lowest modes less sure. In S112 48% of the rms force at 600 K isn't harmonic, so its values at that temperature and above are rough. For Xe in S112 53% of the rms force isn't harmonic at 100 K, so that element's motion is rough from there. No separate long-range electric term is added to the phonons, so the splitting of longitudinal from transverse optical modes is missing at Γ and rough near it.
